# Native point defects: VXe2Se3N, polymorph S1 (part 2 of 2)

Calculated with VASP (r²SCAN+rVV10+U), except where a learned potential is named.

The nominal charges in VXe2Se3N are V +5, Xe +2, Se -2 and N -3.

## The defects, one by one

E_defect − E_perfect = −1798.3138 − (−1812.9875) = 14.674 eV.

The error bar lacks the part for the sampling of k, which wasn't measured. The error bar is √(0.000² + 0.132²), which is rounded to 0.13 eV.

Against the pure elements, E_f = 14.674 + (−14.159) = 0.51 ± 0.13 eV. It becomes 0.51 + (0.03) = 0.54 eV when N-rich and 0.51 + (0.03) = 0.54 eV when N-poor.

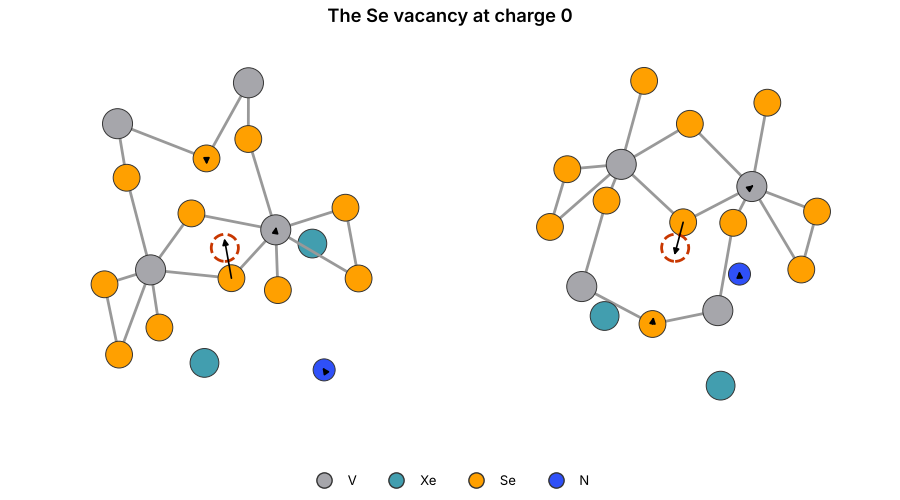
The relaxed atoms within 4.7 Å of the Se vacancy at charge 0, in two views. The dashed ring is the site that was emptied. An arrow starts at an atom's new place and shows the move that brought it there, at true scale, where that is over 0.1 Å.

#### Charge 0, another start, from Se13

VASP printed this energy after each step of the relaxation, in eV, and then these last iterations.

```
   1 F= -.17980200E+04 E0= -.17979989E+04  d E =-.422346E-01  mag=   -11.2971
   1 F= -.17981539E+04 E0= -.17981319E+04  d E =-.179815E+04  mag=   -11.2782
   2 F= -.17981899E+04 E0= -.17981675E+04  d E =-.179819E+04  mag=   -11.2746
   3 F= -.17981768E+04 E0= -.17981544E+04  d E =-.179818E+04  mag=   -11.2780
   4 F= -.17982070E+04 E0= -.17981847E+04  d E =-.179821E+04  mag=   -11.2818
   5 F= -.17981992E+04 E0= -.17981771E+04  d E =-.179820E+04  mag=   -11.2806
   6 F= -.17982088E+04 E0= -.17981865E+04  d E =-.179821E+04  mag=   -11.2764
   7 F= -.17981801E+04 E0= -.17981573E+04  d E =-.179818E+04  mag=   -11.2678
   8 F= -.17982342E+04 E0= -.17982118E+04  d E =-.179823E+04  mag=   -11.2743
   9 F= -.17982047E+04 E0= -.17981819E+04  d E =-.179820E+04  mag=   -11.2687
  10 F= -.17982466E+04 E0= -.17982241E+04  d E =-.179825E+04  mag=   -11.2733
  11 F= -.17982294E+04 E0= -.17982067E+04  d E =-.179823E+04  mag=   -11.2736
  12 F= -.17982488E+04 E0= -.17982261E+04  d E =-.179825E+04  mag=   -11.2742
  13 F= -.17981966E+04 E0= -.17981739E+04  d E =-.179820E+04  mag=   -11.2702
  14 F= -.17982407E+04 E0= -.17982180E+04  d E =-.179824E+04  mag=   -11.2711
  15 F= -.17982310E+04 E0= -.17982082E+04  d E =-.179823E+04  mag=   -11.2671
  16 F= -.17982224E+04 E0= -.17981994E+04  d E =-.179822E+04  mag=   -11.2660
  17 F= -.17982163E+04 E0= -.17981933E+04  d E =-.179822E+04  mag=   -11.2665
   1 F= -.17982164E+04 E0= -.17981934E+04  d E =-.460712E-01  mag=   -11.2667
   1 F= -.17982490E+04 E0= -.17982261E+04  d E =-.457132E-01  mag=   -11.2695

       N       E                     dE             d eps       ncg     rms          rms(c)
...
DAV:  12    -0.179825103455E+04    0.15938E-02   -0.24932E-02 10065   0.237E-01    0.167E-01
DAV:  13    -0.179825047486E+04    0.55969E-03   -0.48125E-03  9855   0.120E-01    0.136E-01
DAV:  14    -0.179824957193E+04    0.90294E-03   -0.14098E-03  7905   0.101E-01    0.872E-02
DAV:  15    -0.179824867490E+04    0.89702E-03   -0.44130E-03  8190   0.155E-01    0.577E-02
DAV:  16    -0.179824892958E+04   -0.25467E-03   -0.32720E-03  7635   0.790E-02    0.362E-02
DAV:  17    -0.179824895182E+04   -0.22240E-04   -0.14668E-04  4425   0.399E-02
   1 F= -.17982490E+04 E0= -.17982261E+04  d E =-.457132E-01  mag=   -11.2695

  free  energy   TOTEN  =     -1798.24895182 eV
  energy  without entropy=    -1798.20323860  energy(sigma->0) =    -1798.22609521
```

It started from PET-OMat's structure, slightly shaken. In 20 steps F fell by 0.23 eV, E0 ended at −1798.2261 eV, and the largest force ended at 0.386 eV/Å. The cell's moment is −11.27 μB, against −11.22 without the defect. The relaxation and the second sampling of k took 388 min of wall time on 60 CPU cores.

Its atoms are N 1 to 16, V 17 to 32, Se 33 to 79 and Xe 80 to 111. These are the relaxed atoms nearest to the defect, and any others that moved far, with the moments that VASP found in their spheres.

| Atom | From the defect (Å) | Offset x, y, z (Å) | Moved (Å) | Moment (μB) |
|---|---|---|---|---|
| Se49 | 0.81 | −0.02 −0.80 −0.10 | 1.48 | −0.01 |
| V20 | 2.69 | −1.79 −1.04 −1.72 | 0.09 | 1.30 |
| V30 | 2.71 | 1.79 −1.07 −1.72 | 0.11 | −1.33 |
| Se67 | 2.94 | −0.02 2.94 0.06 | 0.25 | 0.09 |
| Se48 | 3.41 | 1.70 1.41 −2.60 | 0.04 | 0.07 |
| Se74 | 3.43 | −3.43 0.06 −0.06 | 0.03 | 0.02 |
| Se51 | 3.44 | 3.44 0.05 −0.06 | 0.03 | −0.01 |
| Se66 | 3.45 | −1.74 1.42 −2.62 | 0.05 | 0.00 |
| N12 | 3.65 | −1.91 −0.73 3.03 | 0.01 | 0.00 |
| Se34 | 3.75 | 0.01 −0.99 −3.62 | 0.05 | −0.01 |
| N9 | 3.95 | −1.57 0.13 3.63 | 0.02 | 0.00 |
| Se55 | 4.07 | −3.40 −2.23 −0.13 | 0.08 | 0.00 |
| Se78 | 4.08 | 3.40 −2.25 −0.15 | 0.08 | 0.01 |
| Xe81 | 4.19 | 1.95 1.49 3.39 | 0.05 | 0.00 |
| Se63 | 5.27 | −0.06 5.25 −0.44 | 0.30 | 0.12 |

E_defect − E_perfect = −1798.2261 − (−1812.9875) = 14.761 eV.

The error bar lacks the part for the sampling of k, which wasn't measured. The error bar is √(0.000² + 0.006²), which is rounded to 0.01 eV.

Against the pure elements, E_f = 14.761 + (−14.159) = 0.60 ± 0.01 eV. It becomes 0.60 + (0.03) = 0.63 eV when N-rich and 0.60 + (0.03) = 0.63 eV when N-poor. The first start shown for this charge has a formation energy lower by 0.088 eV, and that one counts.

### The Se interstitial, from void 2

#### Charge 0

VASP printed this energy after each step of the relaxation, in eV, and then these last iterations.

```
   1 F= -.18240697E+04 E0= -.18240437E+04  d E =-.519909E-01  mag=   -11.3962
   1 F= -.18256575E+04 E0= -.18256337E+04  d E =-.182566E+04  mag=   -10.8437
   2 F= -.18259379E+04 E0= -.18259161E+04  d E =-.182594E+04  mag=   -10.8669
   3 F= -.18260404E+04 E0= -.18260187E+04  d E =-.182604E+04  mag=   -10.8885
   4 F= -.18261379E+04 E0= -.18261162E+04  d E =-.182614E+04  mag=   -10.8825
   5 F= -.18261560E+04 E0= -.18261341E+04  d E =-.182616E+04  mag=   -10.8662
   6 F= -.18262186E+04 E0= -.18261969E+04  d E =-.182622E+04  mag=   -10.8613
   7 F= -.18262363E+04 E0= -.18262149E+04  d E =-.182624E+04  mag=   -10.8632
   8 F= -.18262697E+04 E0= -.18262482E+04  d E =-.182627E+04  mag=   -10.8640
   9 F= -.18262765E+04 E0= -.18262547E+04  d E =-.182628E+04  mag=   -10.8562
  10 F= -.18262963E+04 E0= -.18262745E+04  d E =-.182630E+04  mag=   -10.8499
  11 F= -.18262809E+04 E0= -.18262595E+04  d E =-.182628E+04  mag=   -10.8507
  12 F= -.18263061E+04 E0= -.18262847E+04  d E =-.182631E+04  mag=   -10.8583
  13 F= -.18262683E+04 E0= -.18262466E+04  d E =-.182627E+04  mag=   -10.8631
  14 F= -.18263260E+04 E0= -.18263044E+04  d E =-.182633E+04  mag=   -10.8578
  15 F= -.18263065E+04 E0= -.18262847E+04  d E =-.182631E+04  mag=   -10.8560
  16 F= -.18263140E+04 E0= -.18262923E+04  d E =-.182631E+04  mag=   -10.8541
  17 F= -.18263035E+04 E0= -.18262822E+04  d E =-.182630E+04  mag=   -10.8559
  18 F= -.18262877E+04 E0= -.18262663E+04  d E =-.182629E+04  mag=   -10.8537
  19 F= -.18263072E+04 E0= -.18262855E+04  d E =-.182631E+04  mag=   -10.8538
  20 F= -.18263109E+04 E0= -.18262893E+04  d E =-.182631E+04  mag=   -10.8572
  21 F= -.18263185E+04 E0= -.18262969E+04  d E =-.182632E+04  mag=   -10.8551
   1 F= -.18263185E+04 E0= -.18262970E+04  d E =-.430740E-01  mag=   -10.8552

       N       E                     dE             d eps       ncg     rms          rms(c)
DAV:   1    -0.182631856107E+04   -0.18263E+04   -0.95903E-05  4260   0.429E-02    0.503E-02
DAV:   2    -0.182631853598E+04    0.25086E-04   -0.74141E-05  4320   0.473E-02    0.213E-02
DAV:   3    -0.182631853390E+04    0.20806E-05   -0.14773E-05  4170   0.228E-02    0.867E-03
DAV:   4    -0.182631853254E+04    0.13665E-05   -0.83405E-06  4080   0.156E-02
   1 F= -.18263185E+04 E0= -.18262970E+04  d E =-.430740E-01  mag=   -10.8552

  free  energy   TOTEN  =     -1826.31853254 eV
  energy  without entropy=    -1826.27545856  energy(sigma->0) =    -1826.29699555
```

It started from PET-MAD's structure, slightly shaken. In 23 steps F fell by 2.25 eV, E0 ended at −1826.2970 eV, and the largest force ended at 0.157 eV/Å. The cell's moment is −10.86 μB, against −11.22 without the defect. The relaxation and the second sampling of k took 332 min of wall time on 60 CPU cores.

Its atoms are N 1 to 16, V 17 to 32, Se 33 to 81 and Xe 82 to 113. These are the relaxed atoms nearest to the defect, and any others that moved far, with the moments that VASP found in their spheres.

| Atom | From the defect (Å) | Offset x, y, z (Å) | Moved (Å) | Moment (μB) |
|---|---|---|---|---|
| Se81 (the defect's) | 0.00 | 0.00 0.00 0.00 |  | 0.02 |
| Se80 | 2.34 | 0.03 1.93 1.32 | 0.57 | 0.12 |
| Se77 | 2.44 | 0.09 −1.14 2.15 | 0.34 | 0.11 |
| V31 | 3.50 | −1.52 0.83 3.05 | 0.06 | −1.89 |
| V21 | 3.54 | 1.67 0.83 3.01 | 0.07 | −1.91 |
| Xe98 | 3.56 | 1.61 −1.84 −2.58 | 0.99 | 0.00 |
| Xe113 | 3.65 | −1.85 1.16 −2.92 | 0.53 | 0.00 |
| Se62 | 3.90 | −3.36 1.50 1.28 | 0.05 | 0.10 |
| Se71 | 3.98 | −3.35 −0.70 2.02 | 0.06 | 0.13 |
| Se38 | 4.02 | 3.49 1.51 1.28 | 0.04 | 0.10 |
| Se47 | 4.11 | 3.53 −0.71 1.98 | 0.09 | 0.13 |
| N14 | 4.14 | −1.99 −2.92 −2.17 | 0.10 | 0.00 |
| Xe92 | 4.19 | 1.82 3.21 −1.99 | 0.14 | 0.00 |
| Se68 | 4.59 | −1.26 −4.14 1.54 | 0.06 | 0.01 |
| Xe104 | 7.34 | −1.86 3.71 −6.05 | 0.33 | 0.00 |

E_defect − E_perfect = −1826.2970 − (−1812.9875) = −13.309 eV.

The error bar lacks the part for the sampling of k, which wasn't measured. The error bar is √(0.000² + 0.013²), which is rounded to 0.02 eV.

Against the pure elements, E_f = −13.309 − (−14.159) = 0.85 ± 0.02 eV. It becomes 0.85 − (0.03) = 0.82 eV when N-rich and 0.85 − (0.03) = 0.82 eV when N-poor.

### The Se-on-N antisite, on site N6

#### Charge 0, from N1

VASP printed this energy after each step of the relaxation, in eV, and then these last iterations.

```
   1 F= -.18137780E+04 E0= -.18137572E+04  d E =-.415030E-01  mag=   -12.3124
   1 F= -.18146490E+04 E0= -.18146238E+04  d E =-.181465E+04  mag=   -12.1416
   2 F= -.18148393E+04 E0= -.18148134E+04  d E =-.181484E+04  mag=   -12.0928
   3 F= -.18149669E+04 E0= -.18149426E+04  d E =-.181497E+04  mag=   -12.1494
   4 F= -.18149819E+04 E0= -.18149577E+04  d E =-.181498E+04  mag=   -12.1422
   5 F= -.18150246E+04 E0= -.18149997E+04  d E =-.181502E+04  mag=   -12.1119
   6 F= -.18150345E+04 E0= -.18150091E+04  d E =-.181503E+04  mag=   -12.0903
   7 F= -.18150464E+04 E0= -.18150212E+04  d E =-.181505E+04  mag=   -12.0909
   8 F= -.18150492E+04 E0= -.18150244E+04  d E =-.181505E+04  mag=   -12.1079
   9 F= -.18150490E+04 E0= -.18150241E+04  d E =-.181505E+04  mag=   -12.1131
  10 F= -.18150599E+04 E0= -.18150349E+04  d E =-.181506E+04  mag=   -12.1117
  11 F= -.18150611E+04 E0= -.18150362E+04  d E =-.181506E+04  mag=   -12.1069
  12 F= -.18150861E+04 E0= -.18150613E+04  d E =-.181509E+04  mag=   -12.1082
  13 F= -.18150601E+04 E0= -.18150352E+04  d E =-.181506E+04  mag=   -12.1098
  14 F= -.18151061E+04 E0= -.18150814E+04  d E =-.181511E+04  mag=   -12.1143
  15 F= -.18150922E+04 E0= -.18150677E+04  d E =-.181509E+04  mag=   -12.1282
  16 F= -.18150944E+04 E0= -.18150699E+04  d E =-.181509E+04  mag=   -12.1341
  17 F= -.18150900E+04 E0= -.18150652E+04  d E =-.181509E+04  mag=   -12.1226
  18 F= -.18150875E+04 E0= -.18150626E+04  d E =-.181509E+04  mag=   -12.1189
  19 F= -.18150747E+04 E0= -.18150500E+04  d E =-.181507E+04  mag=   -12.1265
   1 F= -.18150750E+04 E0= -.18150503E+04  d E =-.492719E-01  mag=   -12.1307
   1 F= -.18151062E+04 E0= -.18150815E+04  d E =-.494128E-01  mag=   -12.1160

       N       E                     dE             d eps       ncg     rms          rms(c)
...
DAV:  11    -0.181511001573E+04    0.75663E-03   -0.68123E-03 12510   0.163E-01    0.191E-01
DAV:  12    -0.181510835638E+04    0.16593E-02   -0.27850E-03  9900   0.138E-01    0.109E-01
DAV:  13    -0.181510744635E+04    0.91003E-03   -0.31137E-03  8265   0.102E-01    0.940E-02
DAV:  14    -0.181510699793E+04    0.44843E-03   -0.14816E-03  7335   0.802E-02    0.685E-02
DAV:  15    -0.181510629669E+04    0.70124E-03   -0.19201E-03  8325   0.112E-01    0.563E-02
DAV:  16    -0.181510618341E+04    0.11328E-03   -0.19981E-03  7995   0.748E-02
   1 F= -.18151062E+04 E0= -.18150815E+04  d E =-.494128E-01  mag=   -12.1160

  free  energy   TOTEN  =     -1815.10618341 eV
  energy  without entropy=    -1815.05677065  energy(sigma->0) =    -1815.08147703
```

It started from PET-OMat's structure, slightly shaken. In 22 steps F fell by 1.33 eV, E0 ended at −1815.0815 eV, and the largest force ended at 0.251 eV/Å. The cell's moment is −12.12 μB, against −11.22 without the defect. The relaxation took 390 min of wall time on 60 CPU cores.

Its atoms are N 1 to 15, V 16 to 31, Se 32 to 80 and Xe 81 to 112. These are the relaxed atoms nearest to the defect, and any others that moved far, with the moments that VASP found in their spheres.

| Atom | From the defect (Å) | Offset x, y, z (Å) | Moved (Å) | Moment (μB) |
|---|---|---|---|---|
| Se56 (the defect's) | 0.00 | 0.00 0.00 0.00 | 1.22 | −0.04 |
| N11 | 1.65 | 0.03 −1.63 −0.27 | 1.45 | −0.12 |
| Se75 | 3.08 | −1.69 0.40 −2.55 | 0.04 | 0.01 |
| Se69 | 3.08 | 1.75 0.36 −2.51 | 0.05 | 0.00 |
| Se48 | 3.57 | 1.65 −1.90 −2.53 | 0.18 | 0.00 |
| Se54 | 3.61 | −1.67 −1.88 −2.59 | 0.05 | 0.00 |
| Xe98 | 3.88 | −3.27 1.90 0.87 | 0.07 | 0.00 |
| Xe94 | 4.08 | 3.13 −2.33 1.17 | 0.27 | 0.00 |
| V19 | 4.24 | 0.03 −0.71 −4.18 | 0.02 | 1.60 |
| Xe82 | 4.24 | 3.72 1.86 0.86 | 0.01 | 0.00 |
| N15 | 4.30 | −0.60 1.64 3.93 | 0.12 | 0.00 |
| Xe93 | 4.34 | −0.71 −2.22 3.66 | 0.19 | 0.00 |
| Xe106 | 4.37 | 0.39 4.18 1.23 | 0.22 | 0.00 |
| Se67 | 4.63 | 1.76 3.52 −2.44 | 0.02 | 0.07 |

These pairs are much closer than any of their kind in the perfect crystal: Se–N at 1.65 Å.

E_defect − E_perfect = −1815.0815 − (−1812.9875) = −2.094 eV.

The error bar lacks the part for the sampling of k, which wasn't measured. The error bar is √(0.000² + 0.006²), which is rounded to 0.01 eV.

Against the pure elements, E_f = −2.094 − (−14.159) + (−8.919) = 3.15 ± 0.01 eV. It becomes 3.15 − (0.03) + (0.03) = 3.15 eV when N-rich and 3.15 − (0.03) + (−0.08) = 3.03 eV when N-poor.

### The N-on-Xe antisite, on site Xe1

#### Charge 0, from Xe6

VASP printed this energy after each step of the relaxation, in eV, and then these last iterations.

```
   1 F= -.17935176E+04 E0= -.17934942E+04  d E =-.467479E-01  mag=   -14.2283
   1 F= -.17935834E+04 E0= -.17935600E+04  d E =-.179358E+04  mag=   -14.2226
   2 F= -.17936045E+04 E0= -.17935816E+04  d E =-.179360E+04  mag=   -14.2464
   3 F= -.17936622E+04 E0= -.17936393E+04  d E =-.179366E+04  mag=   -14.2418
   4 F= -.17936668E+04 E0= -.17936436E+04  d E =-.179367E+04  mag=   -14.2206
   5 F= -.17936975E+04 E0= -.17936741E+04  d E =-.179370E+04  mag=   -14.2131
   6 F= -.17936720E+04 E0= -.17936486E+04  d E =-.179367E+04  mag=   -14.2179
   7 F= -.17937175E+04 E0= -.17936942E+04  d E =-.179372E+04  mag=   -14.2183
   8 F= -.17936865E+04 E0= -.17936635E+04  d E =-.179369E+04  mag=   -14.2299
   9 F= -.17937269E+04 E0= -.17937037E+04  d E =-.179373E+04  mag=   -14.2234
  10 F= -.17936888E+04 E0= -.17936658E+04  d E =-.179369E+04  mag=   -14.2318
  11 F= -.17937269E+04 E0= -.17937037E+04  d E =-.179373E+04  mag=   -14.2250
  12 F= -.17937124E+04 E0= -.17936893E+04  d E =-.179371E+04  mag=   -14.2255
  13 F= -.17937207E+04 E0= -.17936976E+04  d E =-.179372E+04  mag=   -14.2231
  14 F= -.17937027E+04 E0= -.17936794E+04  d E =-.179370E+04  mag=   -14.2177
  15 F= -.17936962E+04 E0= -.17936730E+04  d E =-.179370E+04  mag=   -14.2219
  16 F= -.17936910E+04 E0= -.17936680E+04  d E =-.179369E+04  mag=   -14.2283
   1 F= -.17936911E+04 E0= -.17936681E+04  d E =-.460803E-01  mag=   -14.2284
   1 F= -.17937271E+04 E0= -.17937040E+04  d E =-.461534E-01  mag=   -14.2261

       N       E                     dE             d eps       ncg     rms          rms(c)
...
DAV:  12    -0.179373482785E+04    0.50039E-02   -0.21270E-02  9750   0.236E-01    0.184E-01
DAV:  13    -0.179373092963E+04    0.38982E-02   -0.68897E-03 11025   0.190E-01    0.132E-01
DAV:  14    -0.179372657863E+04    0.43510E-02   -0.92123E-03 10620   0.261E-01    0.810E-02
DAV:  15    -0.179372708698E+04   -0.50836E-03   -0.16476E-02  8565   0.172E-01    0.709E-02
DAV:  16    -0.179372715011E+04   -0.63127E-04   -0.27770E-03  8160   0.909E-02    0.617E-02
DAV:  17    -0.179372707811E+04    0.72002E-04   -0.17653E-04  4455   0.522E-02
   1 F= -.17937271E+04 E0= -.17937040E+04  d E =-.461534E-01  mag=   -14.2261

  free  energy   TOTEN  =     -1793.72707811 eV
  energy  without entropy=    -1793.68092471  energy(sigma->0) =    -1793.70400141
```

It started from PET-OMat's structure, slightly shaken. In 19 steps F fell by 0.21 eV, E0 ended at −1793.7040 eV, and the largest force ended at 0.190 eV/Å. The cell's moment is −14.23 μB, against −11.22 without the defect. The relaxation and the second sampling of k took 341 min of wall time on 60 CPU cores.

Its atoms are N 1 to 17, V 18 to 33, Se 34 to 81 and Xe 82 to 112. These are the relaxed atoms nearest to the defect, and any others that moved far, with the moments that VASP found in their spheres.

| Atom | From the defect (Å) | Offset x, y, z (Å) | Moved (Å) | Moment (μB) |
|---|---|---|---|---|
| N17 (the defect's) | 0.00 | 0.00 0.00 0.00 | 1.02 | −1.90 |
| Se58 | 3.10 | 1.41 −0.53 −2.71 | 0.06 | 0.11 |
| Se40 | 3.34 | −2.05 −0.63 −2.56 | 0.02 | 0.11 |
| Se80 | 3.47 | −0.62 2.79 −1.98 | 0.01 | −0.01 |
| Se62 | 3.63 | 1.48 −2.80 −1.77 | 0.02 | 0.06 |
| Xe95 | 3.90 | −2.73 2.30 1.57 | 0.29 | −0.01 |
| Se44 | 3.95 | −1.99 −2.90 −1.80 | 0.01 | 0.07 |
| V33 | 4.23 | −0.28 −2.24 −3.58 | 0.01 | −1.42 |
| Xe91 | 4.27 | −3.27 −2.01 1.88 | 0.12 | 0.00 |
| Xe106 | 4.28 | 3.35 −1.98 1.79 | 0.26 | 0.00 |
| Se74 | 4.42 | 2.81 2.75 −2.03 | 0.01 | 0.00 |
| N4 | 4.65 | 0.89 4.41 1.18 | 0.12 | 0.00 |
| Xe110 | 4.81 | 3.84 2.33 1.73 | 0.09 | 0.00 |
| Xe99 | 4.83 | −0.02 −4.62 1.42 | 0.06 | 0.00 |

E_defect − E_perfect = −1793.7040 − (−1812.9875) = 19.284 eV.

The error bar lacks the part for the sampling of k, which wasn't measured. The error bar is √(0.000² + 0.006²), which is rounded to 0.01 eV.

Against the pure elements, E_f = 19.284 + (−23.524) − (−8.919) = 4.68 ± 0.01 eV. It becomes 4.68 + (0.03) − (0.03) = 4.68 eV when N-rich and 4.68 + (0.03) − (−0.08) = 4.79 eV when N-poor.

#### Charge 0, another start

VASP printed this energy after each step of the relaxation, in eV, and then these last iterations.

```
   1 F= -.17934155E+04 E0= -.17933909E+04  d E =-.492145E-01  mag=    -8.0895
   1 F= -.17935351E+04 E0= -.17935110E+04  d E =-.179354E+04  mag=    -8.1439
   2 F= -.17935617E+04 E0= -.17935378E+04  d E =-.179356E+04  mag=    -8.1633
   3 F= -.17936244E+04 E0= -.17936007E+04  d E =-.179362E+04  mag=    -8.1954
   4 F= -.17936126E+04 E0= -.17935894E+04  d E =-.179361E+04  mag=    -8.2235
   5 F= -.17936330E+04 E0= -.17936101E+04  d E =-.179363E+04  mag=    -8.2329
   6 F= -.17936251E+04 E0= -.17936019E+04  d E =-.179363E+04  mag=    -8.2042
   7 F= -.17936394E+04 E0= -.17936158E+04  d E =-.179364E+04  mag=    -8.1878
   8 F= -.17936345E+04 E0= -.17936112E+04  d E =-.179363E+04  mag=    -8.2129
   9 F= -.17936498E+04 E0= -.17936269E+04  d E =-.179365E+04  mag=    -8.2298
  10 F= -.17936119E+04 E0= -.17935892E+04  d E =-.179361E+04  mag=    -8.2400
  11 F= -.17936716E+04 E0= -.17936486E+04  d E =-.179367E+04  mag=    -8.2255
  12 F= -.17936387E+04 E0= -.17936156E+04  d E =-.179364E+04  mag=    -8.2114
  13 F= -.17936844E+04 E0= -.17936613E+04  d E =-.179368E+04  mag=    -8.2199
  14 F= -.17936504E+04 E0= -.17936270E+04  d E =-.179365E+04  mag=    -8.2010
  15 F= -.17936932E+04 E0= -.17936701E+04  d E =-.179369E+04  mag=    -8.2166
  16 F= -.17936807E+04 E0= -.17936575E+04  d E =-.179368E+04  mag=    -8.2162
  17 F= -.17936804E+04 E0= -.17936572E+04  d E =-.179368E+04  mag=    -8.2111
  18 F= -.17936681E+04 E0= -.17936450E+04  d E =-.179367E+04  mag=    -8.2171
  19 F= -.17936832E+04 E0= -.17936603E+04  d E =-.179368E+04  mag=    -8.2276
  20 F= -.17936531E+04 E0= -.17936304E+04  d E =-.179365E+04  mag=    -8.2279
  21 F= -.17936991E+04 E0= -.17936762E+04  d E =-.179370E+04  mag=    -8.2273
  22 F= -.17936899E+04 E0= -.17936667E+04  d E =-.179369E+04  mag=    -8.2154
   1 F= -.17936896E+04 E0= -.17936664E+04  d E =-.464474E-01  mag=    -8.2137

       N       E                     dE             d eps       ncg     rms          rms(c)
DAV:   1    -0.179368996728E+04   -0.17937E+04   -0.30159E-03  8070   0.143E-01    0.112E-01
DAV:   2    -0.179368976827E+04    0.19901E-03   -0.13457E-03  7530   0.116E-01    0.795E-02
DAV:   3    -0.179368968838E+04    0.79890E-04   -0.12007E-04  4440   0.618E-02    0.432E-02
DAV:   4    -0.179368960397E+04    0.84407E-04   -0.34098E-04  4950   0.521E-02
   1 F= -.17936896E+04 E0= -.17936664E+04  d E =-.464474E-01  mag=    -8.2137

  free  energy   TOTEN  =     -1793.68960397 eV
  energy  without entropy=    -1793.64315662  energy(sigma->0) =    -1793.66638030
```

It started from PET-MAD's structure, slightly shaken. In 24 steps F fell by 0.27 eV, E0 ended at −1793.6664 eV, and the largest force ended at 0.147 eV/Å. The cell's moment is −8.21 μB, against −11.22 without the defect. The relaxation and the second sampling of k took 365 min of wall time on 60 CPU cores.

Its atoms are N 1 to 17, V 18 to 33, Se 34 to 81 and Xe 82 to 112. These are the relaxed atoms nearest to the defect, and any others that moved far, with the moments that VASP found in their spheres.

| Atom | From the defect (Å) | Offset x, y, z (Å) | Moved (Å) | Moment (μB) |
|---|---|---|---|---|
| N17 (the defect's) | 0.00 | 0.00 0.00 0.00 | 0.88 | 1.92 |
| Se78 | 3.41 | −1.51 −0.02 3.06 | 0.02 | 0.10 |
| Se81 | 3.46 | −1.55 2.21 2.16 | 0.03 | 0.07 |
| Se48 | 3.65 | 1.94 0.09 3.09 | 0.02 | 0.12 |
| N7 | 3.70 | 2.29 −2.83 −0.64 | 0.36 | 0.00 |
| N6 | 3.75 | 2.97 −2.04 −1.05 | 0.28 | 0.00 |
| Se39 | 3.82 | 1.91 2.32 2.35 | 0.03 | 0.09 |
| Xe112 | 3.97 | −3.35 1.64 −1.36 | 0.14 | 0.00 |
| Xe97 | 4.00 | 3.35 1.69 −1.39 | 0.15 | 0.00 |
| Xe92 | 4.20 | 0.14 4.11 −0.83 | 0.10 | 0.00 |
| Se51 | 4.24 | 0.55 −3.38 2.50 | 0.02 | 0.00 |
| V22 | 4.42 | 0.09 1.69 4.08 | 0.02 | −1.87 |
| Xe105 | 4.58 | −0.23 1.69 −4.25 | 0.15 | 0.00 |
| N14 | 4.60 | −3.86 −2.21 −1.18 | 0.18 | 0.00 |

E_defect − E_perfect = −1793.6664 − (−1812.9875) = 19.321 eV.

The error bar lacks the part for the sampling of k, which wasn't measured. The error bar is √(0.000² + 0.015²), which is rounded to 0.02 eV.

Against the pure elements, E_f = 19.321 + (−23.524) − (−8.919) = 4.72 ± 0.02 eV. It becomes 4.72 + (0.03) − (0.03) = 4.72 eV when N-rich and 4.72 + (0.03) − (−0.08) = 4.83 eV when N-poor. The first start shown for this charge has a formation energy lower by 0.038 eV, and that one counts.

### The N-on-Se antisite, on site Se5

#### Charge 0

VASP printed this energy after each step of the relaxation, in eV, and then these last iterations.

```
   1 F= -.18059387E+04 E0= -.18059182E+04  d E =-.409715E-01  mag=    -9.8211
   1 F= -.18061432E+04 E0= -.18061236E+04  d E =-.180614E+04  mag=    -9.8499
   2 F= -.18062290E+04 E0= -.18062103E+04  d E =-.180623E+04  mag=    -9.8549
   3 F= -.18062368E+04 E0= -.18062186E+04  d E =-.180624E+04  mag=    -9.8488
   4 F= -.18062790E+04 E0= -.18062607E+04  d E =-.180628E+04  mag=    -9.8529
   5 F= -.18062852E+04 E0= -.18062668E+04  d E =-.180629E+04  mag=    -9.8622
   6 F= -.18063348E+04 E0= -.18063168E+04  d E =-.180633E+04  mag=    -9.8686
   7 F= -.18062834E+04 E0= -.18062658E+04  d E =-.180628E+04  mag=    -9.8644
   8 F= -.18063581E+04 E0= -.18063401E+04  d E =-.180636E+04  mag=    -9.8633
   9 F= -.18063420E+04 E0= -.18063240E+04  d E =-.180634E+04  mag=    -9.8561
  10 F= -.18063602E+04 E0= -.18063422E+04  d E =-.180636E+04  mag=    -9.8564
  11 F= -.18063545E+04 E0= -.18063363E+04  d E =-.180635E+04  mag=    -9.8625
  12 F= -.18063645E+04 E0= -.18063464E+04  d E =-.180636E+04  mag=    -9.8610
  13 F= -.18063808E+04 E0= -.18063627E+04  d E =-.180638E+04  mag=    -9.8551
  14 F= -.18063679E+04 E0= -.18063499E+04  d E =-.180637E+04  mag=    -9.8518
  15 F= -.18063858E+04 E0= -.18063677E+04  d E =-.180639E+04  mag=    -9.8573
  16 F= -.18063640E+04 E0= -.18063459E+04  d E =-.180636E+04  mag=    -9.8653
  17 F= -.18063987E+04 E0= -.18063806E+04  d E =-.180640E+04  mag=    -9.8598
  18 F= -.18063829E+04 E0= -.18063648E+04  d E =-.180638E+04  mag=    -9.8621
  19 F= -.18063785E+04 E0= -.18063603E+04  d E =-.180638E+04  mag=    -9.8624
  20 F= -.18063716E+04 E0= -.18063536E+04  d E =-.180637E+04  mag=    -9.8600
  21 F= -.18063828E+04 E0= -.18063649E+04  d E =-.180638E+04  mag=    -9.8594
  22 F= -.18063771E+04 E0= -.18063590E+04  d E =-.180638E+04  mag=    -9.8591
  23 F= -.18063784E+04 E0= -.18063602E+04  d E =-.180638E+04  mag=    -9.8601
  24 F= -.18063711E+04 E0= -.18063530E+04  d E =-.180637E+04  mag=    -9.8587
   1 F= -.18063713E+04 E0= -.18063532E+04  d E =-.362005E-01  mag=    -9.8587
   1 F= -.18063991E+04 E0= -.18063810E+04  d E =-.361834E-01  mag=    -9.8603

       N       E                     dE             d eps       ncg     rms          rms(c)
...
DAV:  13    -0.180640104924E+04    0.68570E-03   -0.44794E-02 10905   0.307E-01    0.173E-01
DAV:  14    -0.180640133070E+04   -0.28146E-03   -0.83217E-03  9870   0.152E-01    0.130E-01
DAV:  15    -0.180640004093E+04    0.12898E-02   -0.19203E-03  8370   0.157E-01    0.818E-02
DAV:  16    -0.180639907352E+04    0.96741E-03   -0.29371E-03  9060   0.146E-01    0.641E-02
DAV:  17    -0.180639917461E+04   -0.10109E-03   -0.30269E-03  8655   0.867E-02    0.557E-02
DAV:  18    -0.180639908801E+04    0.86600E-04   -0.12620E-04  4890   0.494E-02
   1 F= -.18063991E+04 E0= -.18063810E+04  d E =-.361834E-01  mag=    -9.8603

  free  energy   TOTEN  =     -1806.39908801 eV
  energy  without entropy=    -1806.36290458  energy(sigma->0) =    -1806.38099630
```

It started from PET-MAD's structure, slightly shaken. In 27 steps F fell by 0.46 eV, E0 ended at −1806.3810 eV, and the largest force ended at 0.179 eV/Å. The cell's moment is −9.86 μB, against −11.22 without the defect. The relaxation took 390 min of wall time on 60 CPU cores.

Its atoms are N 1 to 17, V 18 to 33, Se 34 to 80 and Xe 81 to 112. These are the relaxed atoms nearest to the defect, and any others that moved far, with the moments that VASP found in their spheres.

| Atom | From the defect (Å) | Offset x, y, z (Å) | Moved (Å) | Moment (μB) |
|---|---|---|---|---|
| N17 (the defect's) | 0.00 | 0.00 0.00 0.00 | 0.77 | 0.35 |
| V27 | 1.81 | 1.48 0.34 −0.98 | 0.25 | −1.14 |
| V33 | 1.82 | −1.51 0.35 −0.96 | 0.25 | −1.11 |
| Se58 | 2.50 | −0.08 2.44 −0.54 | 0.45 | 0.11 |
| Se70 | 3.07 | 0.00 0.41 −3.04 | 0.09 | 0.16 |
| Se72 | 3.31 | −1.69 −2.03 −1.99 | 0.03 | 0.07 |
| Se66 | 3.34 | 1.71 −2.05 −2.01 | 0.03 | −0.01 |
| Se67 | 3.43 | 3.34 −0.41 0.67 | 0.18 | 0.09 |
| Se44 | 3.43 | −3.34 −0.37 0.67 | 0.14 | 0.09 |
| Se75 | 3.44 | 0.03 −3.40 0.54 | 0.05 | 0.01 |
| Se63 | 3.80 | 3.31 1.86 0.04 | 0.18 | 0.12 |
| Se40 | 3.92 | −3.43 1.90 0.03 | 0.13 | 0.13 |
| Xe102 | 4.39 | −1.06 2.65 3.33 | 0.28 | 0.00 |
| V28 | 4.45 | 0.00 −2.00 −3.98 | 0.04 | −1.47 |

E_defect − E_perfect = −1806.3810 − (−1812.9875) = 6.607 eV.

The error bar lacks the part for the sampling of k, which wasn't measured. The error bar is √(0.000² + 0.006²), which is rounded to 0.01 eV.

Against the pure elements, E_f = 6.607 + (−14.159) − (−8.919) = 1.37 ± 0.01 eV. It becomes 1.37 + (0.03) − (0.03) = 1.37 eV when N-rich and 1.37 + (0.03) − (−0.08) = 1.48 eV when N-poor.

## All the formation energies

| Defect | N-rich (eV) | N-poor (eV) | Error bar (eV) |
|---|---|---|---|
| V vacancy | 1.59 | 1.71 | 0.11 |
| Xe vacancy | 0.17 | 0.17 | 0.18 |
| Se vacancy | 0.54 | 0.54 | 0.13 |
| Se interstitial | 0.82 | 0.82 | 0.02 |
| Se-on-N antisite | 3.15 | 3.03 | 0.01 |
| N-on-Xe antisite | 4.68 | 4.79 | 0.01 |
| N-on-Se antisite | 1.37 | 1.48 | 0.01 |

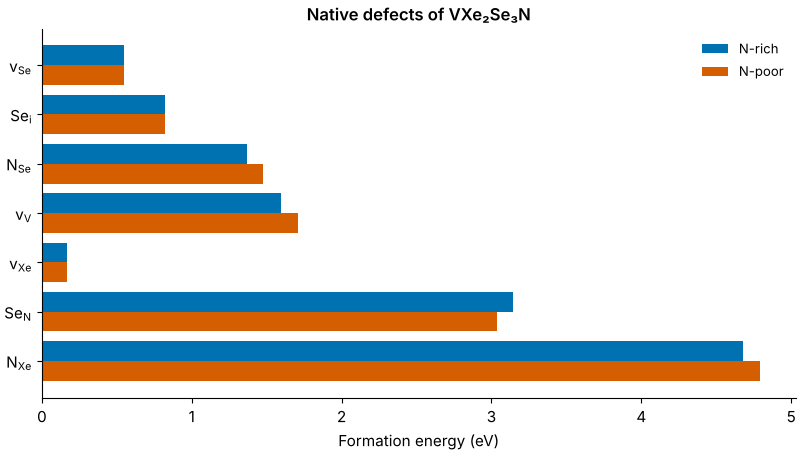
Each defect's formation energy under N-rich and N-poor conditions. A small v is a vacancy. A subscript i marks an interstitial. A pair of elements is an atom of the first on a site of the second.

## Disorder that keeps the composition

A set of defects that keeps the composition has an energy that depends on no chemical potential. Its members are far apart. In its error bar their changes with k add with their signs.

| Set | Defects | Their E_f against the pure elements (eV) | Sum (eV) | For each defect (eV) |
|---|---|---|---|---|
| Se Frenkel pair | Se vacancy, Se interstitial | (0.51) + (0.85) | 1.36 ± 0.14 | 0.68 |
| Se–N exchange | Se-on-N antisite, N-on-Se antisite | (3.15) + (1.37) | 4.51 ± 0.01 | 2.26 |

## Limits

The supercell has 112 atoms, and no larger one was tried. Each kind was calculated on one site, from one start, except for the few that were started again, where the lowest formation energy counts. Clusters and impurities are left out, so the cheapest defect is only that among defects of single atoms. The crystal has covalent N–N and Se–Se bonds, so a defect of a whole bonded group, which wasn't tried, could be cheaper. The diagrams, the sets and the equilibrium lack the V interstitial at 0, V-on-Xe antisite at 0, Xe interstitial at 0, Xe-on-V antisite at 0, Xe-on-Se antisite at 0, Xe-on-N antisite at 0, Se-on-Xe antisite at 0, N vacancy at 0 and N interstitial at 0, for which no run reached a usable energy. Of the 7 states that count, 3 hadn't finished relaxing. In 4 of the others the energy had nearly stopped falling, but a force of over 0.1 eV/Å was left. The V interstitial, V-on-Xe antisite, Xe interstitial, Xe-on-V antisite, Xe-on-Se antisite, Xe-on-N antisite, Se-on-Xe antisite, N vacancy and N interstitial have no usable state. The error bars cover the unfinished relaxation, and leave out the k-points, the cell's size, the functional and any lower minimum that no start found. The filling of the shells with U wasn't controlled, so part of an energy's change with k may be a change of filling. Spin–orbit coupling is left out. The balance between an ion's charges, and so the levels and chemical potentials, depends on U. The ions' moments start with 2 V up and 6 V down in the cell of 56 atoms, an order taken from the study of its magnetism. A Hubbard term is added, with U − J = 1.5 eV on the d shell of V (fitted so that the shell has HSE06's moment), in the crystal and in every phase that holds that element.
